# Adsorption of small molecules: Sm4Au3Br11, polymorph S6

The nominal charges in Sm4Au3Br11 are Sm +2, Au +1 and Br -1.

## Set-up

The slabs are cut from polymorph S6, as DFT relaxed it. Its indices are those of the surface energies.

The adsorption energy is E = E_both − E_slab − E_molecule, which is negative where the molecule binds. It bears on how the crystal takes to air, and on its use as a sensor or a catalyst.

The face is (001), on its best cut. It is the upper side of the (001) slab, whose other side differs and isn't searched. It is in a slab of 36 atoms whose surface cell is 7.44 by 8.20 Å at 99.6°, with one molecule in it. The sites are searched in PET-MAD, an open machine-learned potential trained on r²SCAN, with the D3 dispersion correction added. In each try the molecule is turned at random, lowered at a random place until it touches, and relaxed together with 2 of the slab's atoms. Those over 4 Å under the top are held. So are the magnetic atoms and their nearest neighbours, out to 1.15 times each one's shortest distance, where PET-OMat had relaxed them, since PET-MAD has no spin. Any binding to them is therefore unsure, in either direction. Water is also started split, as OH and H. A molecule counts as split if its own bonds have changed. After each try the molecule is taken away and the face relaxed again. If that lies over 0.05 eV under the clean face, the molecule has also set off a change of the face, and E_slab is the changed face's energy. A try doesn't count if it gains over 6 eV, if it only swaps an H with the slab, or if the molecule or a piece of it ends over 4.5 Å from the slab.

## The search

PET-MAD returned −160.7786 eV for the clean slab, and the following for the molecules alone.

| Molecule | Energy (eV) | Bonds (Å) |
| --- | --- | --- |
| H₂O | −15.3019 | O–H 0.96, O–H 0.96 |
| CO₂ | −24.7570 | C–O 1.16, C–O 1.16 |
| CO | −16.0395 | O–C 1.13 |
| NH₃ | −20.7768 | N–H 1.01, N–H 1.01, N–H 1.01 |

### H₂O

The contacts are the shortest distance from each of the molecule's elements to the slab, and name the molecule's atom first. The height is its mean above the face's outermost atom.

| Started | Ended | Energy (eV) | E_slab (eV) | Adsorption energy (eV) | Its bonds (Å) | Closest contacts (Å) | Height (Å) | Face's largest move (Å) | Counts |
| --- | --- | --- | --- | --- | --- | --- | --- | --- | --- |
| whole | whole | −176.9965 | −160.7786 | −0.916 | O–H 0.96, O–H 0.96 | O–Sm 2.54, H–Br 2.71 | 1.47 | 0.06 | yes |
| whole | whole | −176.9963 | −160.7786 | −0.916 | O–H 0.96, O–H 0.96 | O–Sm 2.54, H–Br 2.72 | 1.47 | 0.06 | yes |
| whole | whole | −176.9936 | −160.7786 | −0.913 | O–H 0.96, O–H 0.96 | O–Sm 2.53, H–Br 2.64 | 1.47 | 0.05 | yes |
| split | whole | −176.9584 | −160.7786 | −0.878 | O–H 0.96, O–H 0.97 | H–Br 2.52, O–Sm 2.55 | 1.39 | 0.06 | yes |
| split | whole | −176.9572 | −160.7786 | −0.877 | O–H 0.96, O–H 0.97 | O–Sm 2.55, H–Br 2.56 | 1.40 | 0.05 | yes |
| whole | whole | −176.9553 | −160.7786 | −0.875 | O–H 0.96, O–H 0.97 | H–Br 2.53, O–Sm 2.55 | 1.39 | 0.09 | yes |
| split | whole | −176.6183 | −160.7786 | −0.538 | O–H 0.96, O–H 0.96 | H–Br 2.56, O–Sm 2.79 | 1.46 | 0.11 | yes |
| split | whole | −176.5968 | −160.7786 | −0.516 | O–H 0.96, O–H 0.96 | H–Br 2.61, O–Sm 2.82 | 1.45 | 0.08 | yes |
| split | whole | −176.5963 | −160.7786 | −0.516 | O–H 0.96, O–H 0.96 | H–Br 2.55, O–Sm 2.85 | 1.45 | 0.11 | yes |
| whole | whole | −176.5945 | −160.7786 | −0.514 | O–H 0.96, O–H 0.96 | H–Br 2.53, O–Sm 2.79 | 1.45 | 0.08 | yes |
| whole | whole | −176.5929 | −160.7786 | −0.512 | O–H 0.96, O–H 0.96 | H–Br 2.53, O–Sm 2.80 | 1.48 | 0.08 | yes |
| split | whole | −176.3576 | −160.7786 | −0.277 | O–H 0.96, O–H 0.96 | H–Br 2.89, O–Br 3.29 | 1.94 | 0.02 | yes |
| whole | whole | −176.3560 | −160.7786 | −0.275 | O–H 0.96, O–H 0.96 | H–Br 2.88, O–Br 3.29 | 1.92 | 0.02 | yes |
| split | whole | −176.3541 | −160.7786 | −0.274 | O–H 0.96, O–H 0.96 | H–Br 2.99, O–Br 3.31 | 2.03 | 0.03 | yes |
| whole | whole | −176.2918 | −160.7786 | −0.211 | O–H 0.96, O–H 0.96 | H–Br 2.67, O–Br 3.61 | 2.68 | 0.08 | yes |
| split | whole | −176.2841 | −160.7786 | −0.204 | O–H 0.96, O–H 0.96 | H–Br 2.84, O–Br 3.41 | 2.34 | 0.02 | yes |
| whole | whole | −176.2774 | −160.7786 | −0.197 | O–H 0.96, O–H 0.96 | H–Br 2.60, O–Br 3.52 | 2.44 | 0.02 | yes |
| whole | whole | −176.2642 | −160.7786 | −0.184 | O–H 0.96, O–H 0.96 | H–Br 2.70, O–Br 3.44 | 2.11 | 0.02 | yes |
| whole | whole | −176.2468 | −160.7786 | −0.166 | O–H 0.96, O–H 0.96 | H–Br 2.64, O–Br 3.59 | 2.72 | 0.03 | yes |
| whole | whole | −176.2394 | −160.7786 | −0.159 | O–H 0.96, O–H 0.96 | H–Br 2.74, O–Br 3.34 | 2.63 | 0.02 | yes |
| whole | whole | −176.2367 | −160.7786 | −0.156 | O–H 0.96, O–H 0.96 | H–Br 2.96, O–Br 3.49 | 2.93 | 0.05 | yes |
| whole | whole | −176.2351 | −160.7786 | −0.155 | O–H 0.96, O–H 0.96 | H–Br 3.18, O–Br 3.32 | 2.25 | 0.06 | yes |
| split | split | −175.3253 | −160.7786 | 0.755 | O–H 0.96 | H–Au 1.69, O–Sm 2.08 | −0.63 | 0.50 | yes |
| split | split | −175.3148 | −160.7786 | 0.766 | O–H 0.96 | H–Au 1.69, O–Sm 2.08 | −0.60 | 0.55 | yes |
| split | split | −175.0185 | −160.7786 | 1.062 | O–H 0.96 | H–Au 1.73, O–Sm 2.07 | 0.00 | 0.26 | yes |
| split | split | −172.6900 | −160.7786 | 3.391 | O–H 0.96 | H–Sm 1.95, O–Sm 2.14 | 0.81 | 0.22 | yes, though still falling |
| split | split | −171.9320 | −160.7786 | 4.149 | O–H 0.97 | H–Br 1.44, O–Br 2.80 | 1.96 | 0.19 | yes, though still falling |
| split | split | −171.5529 | −160.7786 | 4.528 | O–H 0.97 | H–Br 1.50, O–Br 2.29 | 1.17 | 0.19 | yes, though still falling |

### CO₂

| Started | Ended | Energy (eV) | E_slab (eV) | Adsorption energy (eV) | Its bonds (Å) | Closest contacts (Å) | Height (Å) | Face's largest move (Å) | Counts |
| --- | --- | --- | --- | --- | --- | --- | --- | --- | --- |
| whole | whole | −186.3212 | −160.7786 | −0.786 | C–O 1.15, C–O 1.17 | O–Sm 2.74, C–Br 3.26 | 2.18 | 0.09 | yes |
| whole | whole | −186.3164 | −160.7786 | −0.781 | C–O 1.15, C–O 1.17 | O–Sm 2.74, C–Br 3.18 | 2.19 | 0.08 | yes |
| whole | whole | −186.2805 | −160.7786 | −0.745 | C–O 1.15, C–O 1.17 | O–Sm 2.74, C–Br 3.27 | 2.24 | 0.03 | yes |
| whole | whole | −186.2771 | −160.7786 | −0.742 | C–O 1.15, C–O 1.16 | O–Sm 2.72, C–Br 3.34 | 2.28 | 0.04 | yes |
| whole | whole | −186.1051 | −160.7786 | −0.569 | C–O 1.16, C–O 1.16 | O–Br 3.23, C–Br 3.26 | 2.37 | 0.08 | yes |
| whole | whole | −186.0847 | −160.7786 | −0.549 | C–O 1.16, C–O 1.16 | O–Br 3.17, C–Br 3.43 | 2.38 | 0.08 | yes |
| whole | whole | −186.0411 | −160.7786 | −0.505 | C–O 1.16, C–O 1.16 | C–Br 3.32, O–Br 3.42 | 2.36 | 0.03 | yes |
| whole | whole | −186.0052 | −160.7786 | −0.470 | C–O 1.16, C–O 1.16 | O–Br 3.72, C–Br 3.79 | 2.79 | 0.05 | yes |
| whole | whole | −185.9924 | −160.7786 | −0.457 | C–O 1.16, C–O 1.16 | O–Br 3.88, C–Br 4.30 | 3.57 | 0.02 | yes |
| whole | whole | −185.9761 | −160.7786 | −0.441 | C–O 1.16, C–O 1.16 | C–Br 3.32, O–Br 3.45 | 2.74 | 0.02 | yes |
| whole | whole | −185.9698 | −160.7786 | −0.434 | C–O 1.16, C–O 1.16 | O–Br 3.55, C–Br 3.63 | 3.39 | 0.03 | yes |
| whole | whole | −185.9613 | −160.7786 | −0.426 | C–O 1.16, C–O 1.16 | O–Br 3.97, C–Br 4.00 | 3.69 | 0.02 | yes |
| whole | whole | −185.9462 | −160.7786 | −0.411 | C–O 1.16, C–O 1.16 | O–Br 3.58, C–Br 4.14 | 3.22 | 0.02 | yes |
| whole | whole | −185.9454 | −160.7786 | −0.410 | C–O 1.16, C–O 1.16 | C–Br 3.71, O–Br 3.77 | 2.99 | 0.02 | yes |

### CO

| Started | Ended | Energy (eV) | E_slab (eV) | Adsorption energy (eV) | Its bonds (Å) | Closest contacts (Å) | Height (Å) | Face's largest move (Å) | Counts |
| --- | --- | --- | --- | --- | --- | --- | --- | --- | --- |
| whole | whole | −177.3815 | −160.7786 | −0.563 | O–C 1.13 | C–Sm 2.76, O–Sm 3.89 | 2.02 | 0.05 | yes |
| whole | whole | −177.3812 | −160.7786 | −0.563 | O–C 1.13 | C–Sm 2.76, O–Sm 3.89 | 2.01 | 0.08 | yes |
| whole | whole | −177.3811 | −160.7786 | −0.563 | O–C 1.13 | C–Sm 2.77, O–Br 3.88 | 2.02 | 0.04 | yes |
| whole | whole | −177.1948 | −160.7786 | −0.377 | O–C 1.13 | O–Sm 2.86, C–Br 3.83 | 2.11 | 0.01 | yes |
| whole | whole | −177.0633 | −160.7786 | −0.245 | O–C 1.13 | C–Br 3.54, O–Br 3.61 | 2.45 | 0.03 | yes |
| whole | whole | −177.0597 | −160.7786 | −0.242 | O–C 1.13 | O–Br 3.56, C–Br 3.57 | 2.84 | 0.02 | yes |
| whole | whole | −177.0531 | −160.7786 | −0.235 | O–C 1.13 | O–Br 3.56, C–Br 3.60 | 2.61 | 0.08 | yes |
| whole | whole | −177.0528 | −160.7786 | −0.235 | O–C 1.13 | C–Br 3.56, O–Br 3.70 | 2.41 | 0.05 | yes |
| whole | whole | −177.0528 | −160.7786 | −0.235 | O–C 1.13 | C–Br 3.45, O–Br 3.63 | 2.53 | 0.04 | yes |
| whole | whole | −177.0400 | −160.7786 | −0.222 | O–C 1.13 | O–Br 3.59, C–Br 3.69 | 2.80 | 0.01 | yes |
| whole | whole | −177.0385 | −160.7786 | −0.220 | O–C 1.13 | C–Br 3.38, O–Br 3.52 | 3.15 | 0.04 | yes |
| whole | whole | −177.0347 | −160.7786 | −0.217 | O–C 1.13 | C–Br 3.34, O–Br 3.54 | 2.62 | 0.03 | yes |
| whole | whole | −177.0118 | −160.7786 | −0.194 | O–C 1.13 | C–Br 3.37, O–Br 3.62 | 2.88 | 0.05 | yes |
| whole | whole | −177.0080 | −160.7786 | −0.190 | O–C 1.13 | C–Br 3.75, O–Br 3.86 | 3.09 | 0.05 | yes |

### NH₃

| Started | Ended | Energy (eV) | E_slab (eV) | Adsorption energy (eV) | Its bonds (Å) | Closest contacts (Å) | Height (Å) | Face's largest move (Å) | Counts |
| --- | --- | --- | --- | --- | --- | --- | --- | --- | --- |
| whole | whole | −182.5900 | −160.7786 | −1.035 | N–H 1.01, N–H 1.01, N–H 1.01 | N–Sm 2.62, H–Br 2.73 | 1.58 | 0.01 | yes |
| whole | whole | −182.1691 | −160.7786 | −0.614 | N–H 1.01, N–H 1.01, N–H 1.01 | H–Br 2.61, N–Sm 2.85 | 1.60 | 0.02 | yes |
| whole | whole | −181.7338 | −160.7786 | −0.178 | N–H 1.01, N–H 1.01, N–H 1.01 | H–Br 2.81, N–Br 3.81 | 2.99 | 0.08 | yes |
| whole | whole | −181.7303 | −160.7786 | −0.175 | N–H 1.01, N–H 1.01, N–H 1.01 | H–Br 3.37, N–Br 3.58 | 2.87 | 0.03 | yes |
| whole | whole | −181.7204 | −160.7786 | −0.165 | N–H 1.01, N–H 1.01, N–H 1.01 | H–Br 3.03, N–Br 3.39 | 2.71 | 0.04 | yes |
| whole | whole | −181.7106 | −160.7786 | −0.155 | N–H 1.01, N–H 1.01, N–H 1.01 | H–Br 2.89, N–Br 3.58 | 2.45 | 0.03 | yes |
| whole | whole | −181.7084 | −160.7786 | −0.153 | N–H 1.01, N–H 1.01, N–H 1.01 | H–Br 2.95, N–Br 3.63 | 2.64 | 0.03 | yes |
| whole | whole | −181.6988 | −160.7786 | −0.143 | N–H 1.01, N–H 1.01, N–H 1.01 | H–Br 3.06, N–Br 3.59 | 2.67 | 0.03 | yes |
| whole | whole | −181.6909 | −160.7786 | −0.135 | N–H 1.01, N–H 1.01, N–H 1.01 | H–Br 3.19, N–Br 3.91 | 2.93 | 0.04 | yes |
| whole | whole | −181.6871 | −160.7786 | −0.132 | N–H 1.01, N–H 1.01, N–H 1.01 | H–Br 2.90, N–Br 3.81 | 2.97 | 0.02 | yes |
| whole | whole | −181.6825 | −160.7786 | −0.127 | N–H 1.01, N–H 1.01, N–H 1.01 | H–Br 3.01, N–Br 3.49 | 2.89 | 0.02 | yes |
| whole | whole | −181.6716 | −160.7786 | −0.116 | N–H 1.01, N–H 1.01, N–H 1.01 | H–Br 3.35, N–Br 3.73 | 3.05 | 0.01 | yes |
| whole | whole | −181.6702 | −160.7786 | −0.115 | N–H 1.01, N–H 1.01, N–H 1.01 | H–Br 2.82, N–Br 3.71 | 3.44 | 0.06 | yes |
| whole | whole | −181.6474 | −160.7786 | −0.092 | N–H 1.01, N–H 1.01, N–H 1.01 | H–Br 3.05, N–Br 3.55 | 3.19 | 0.03 | yes |

For the most strongly bound try, NH₃, E = −182.5900 − (−160.7786) − (−20.7768) = −1.035 eV. The whole search took 4 minutes on a machine with 60 CPU cores.

## Result

| Molecule | PET-MAD (eV) | Closest contacts (Å) |
| --- | --- | --- |
| NH₃ | −1.03 | N–Sm 2.62, H–Br 2.73 |
| H₂O | −0.92 | O–Sm 2.54, H–Br 2.71 |
| CO₂ | −0.79 | O–Sm 2.74, C–Br 3.26 |
| CO | −0.56 | C–Sm 2.76, O–Sm 3.89 |
| H₂O, split | 0.76 | H–Au 1.69, O–Sm 2.08 |

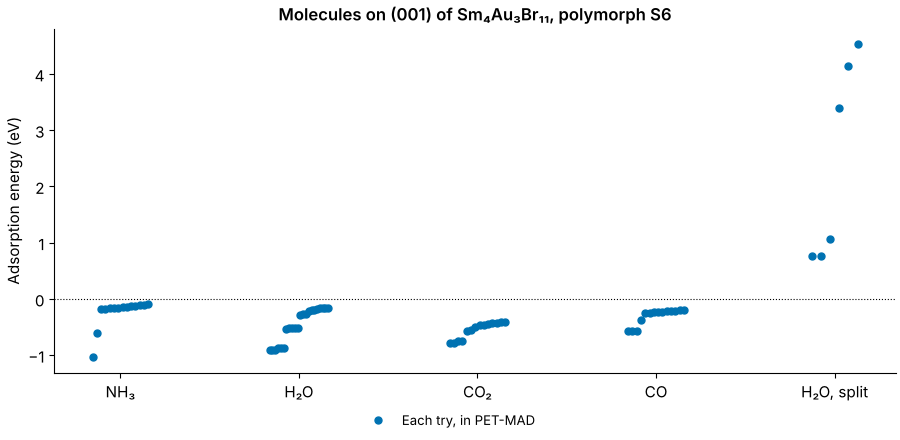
The adsorption energy at the end of each try that counts. Below zero the molecule is bound.

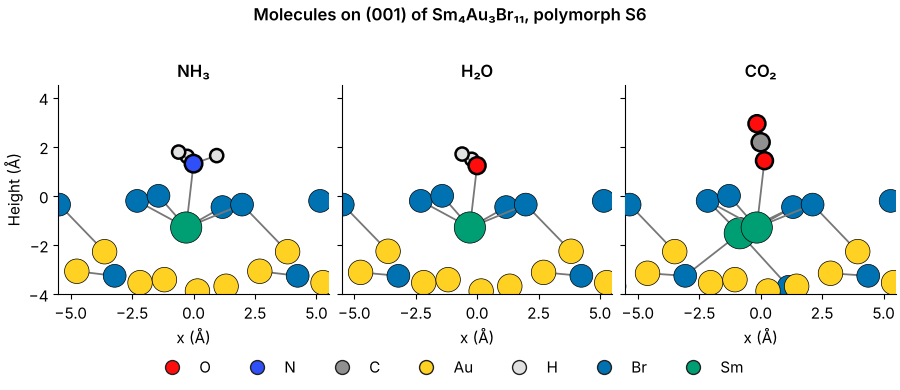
The geometries of the most strongly bound molecules in PET-MAD, seen along y, with a slice of the slab 7.2 Å deep. The molecule's atoms have heavy outlines and are drawn in front, and heights are from the face's outermost atom, which can lie outside the slice.

## Limits

These are static energies at 0 K for one molecule in each cell, with no zero-point energy or entropy. No barrier to splitting was calculated, and a search from random starts can miss the lowest site. Molecules with a spin, such as O₂, were left out, as PET-MAD has none. CO₂ was only started straight, and its lowest try stayed nearly so. Bent and bonded to the face, it might bind far more strongly. Spin–orbit coupling is left out, though it is strong in Au. No try has a value in DFT, so these have no error bar.

## Warnings and later runs

These are from the report's output for this calculation, and apply here too.

PET-MAD usually overbinds CO₂. On other faces, DFT bound it more weakly in 95% of 257 checks, by a median of 0.15 eV, or 28%.
